# Local structure and the atoms' vibrations: Th4Sc2Pd2O13, polymorph F3

The nominal charges in Th4Sc2Pd2O13 are Th +4, Sc +3, Pd +2 and O -2.

The potential here is PET-OMat (pet-omat-s v1.0.0), an open one that learned PBE and covers these elements. It has no spin–orbit coupling, and no bar covers that. Th is given a mass of 232.04, and the heat and damage of radioactive decay are left out.

Total scattering and X-ray absorption fine structure see distances between atoms, blurred by vibration. Neighbours tend to move together, so the blur is less than their separate motions would give. For two atoms joined by the unit vector d, the mean square relative displacement is σ² = d·U₁·d + d·U₂·d − 2⟨(d·u₁)(d·u₂)⟩, where U is an atom's own mean square displacement and the last term is summed over all the phonons with their phases.

Polymorph F3's values are those of ordering F3-1 (C2, 21 atoms) alone. It stands for 100% of the weight at 300 K, which is its own and that of any other orderings that weren't calculated and are assigned to it. It is periodic, so disorder among the sites isn't included.

## Polymorph F3

The phonons are PET-OMat's, from a supercell of 357 atoms and a mesh of 16×8×6 wave vectors. Distances are those of its static structure, with no thermal expansion.

### Near contacts

Each row is a set of contacts that symmetry makes equal, in the first shell of its two elements. Two elements are listed if their shortest distance is within 1.25 times the larger of their nearest-neighbour distances. A shell ends at the widest gap in their distances that begins within 1.35 times the shortest. σ² is in Å². The last column is the share of the two atoms' separate motion at 300 K that their moving together removes.

| Pair | Length (Å) | In the primitive cell | σ² at 20 K | σ² at 100 K | σ² at 200 K | σ² at 300 K | σ² at 450 K | σ² at 600 K | Correlation |
| --- | --- | --- | --- | --- | --- | --- | --- | --- | --- |
| Sc–O | 2.081 | 1 | 0.0034 | 0.0035 | 0.0042 | 0.0051 | 0.0069 | 0.0087 | 54% |
| Sc–O | 2.081 | 1 | 0.0034 | 0.0035 | 0.0042 | 0.0052 | 0.0069 | 0.0088 | 54% |
| Sc–O | 2.121 | 1 | 0.0038 | 0.0040 | 0.0047 | 0.0059 | 0.0080 | 0.0103 | 46% |
| Sc–O | 2.122 | 1 | 0.0038 | 0.0040 | 0.0047 | 0.0059 | 0.0080 | 0.0103 | 45% |
| Sc–O | 2.140 | 1 | 0.0039 | 0.0040 | 0.0048 | 0.0060 | 0.0082 | 0.0105 | 42% |
| Sc–O | 2.141 | 1 | 0.0039 | 0.0040 | 0.0048 | 0.0061 | 0.0082 | 0.0105 | 42% |
| Sc–O | 2.229 | 1 | 0.0045 | 0.0048 | 0.0061 | 0.0080 | 0.0111 | 0.0143 | 31% |
| Sc–O | 2.229 | 1 | 0.0045 | 0.0048 | 0.0061 | 0.0080 | 0.0110 | 0.0143 | 30% |
| Sc–O | 2.286 | 1 | 0.0051 | 0.0056 | 0.0075 | 0.0100 | 0.0141 | 0.0183 | 28% |
| Sc–O | 2.287 | 1 | 0.0051 | 0.0056 | 0.0076 | 0.0101 | 0.0143 | 0.0186 | 28% |
| Sc–O | 2.288 | 1 | 0.0052 | 0.0058 | 0.0079 | 0.0106 | 0.0149 | 0.0195 | 20% |
| Sc–O | 2.291 | 1 | 0.0052 | 0.0059 | 0.0080 | 0.0108 | 0.0152 | 0.0199 | 21% |
| Pd–O | 2.008 | 1 | 0.0023 | 0.0024 | 0.0025 | 0.0029 | 0.0037 | 0.0045 | 72% |
| Pd–O | 2.008 | 1 | 0.0023 | 0.0024 | 0.0025 | 0.0029 | 0.0036 | 0.0045 | 73% |
| Pd–O | 2.019 | 1 | 0.0024 | 0.0024 | 0.0026 | 0.0030 | 0.0038 | 0.0047 | 71% |
| Pd–O | 2.020 | 1 | 0.0024 | 0.0024 | 0.0026 | 0.0030 | 0.0037 | 0.0046 | 70% |
| Pd–O | 2.031 | 1 | 0.0025 | 0.0025 | 0.0027 | 0.0032 | 0.0040 | 0.0050 | 70% |
| Pd–O | 2.032 | 1 | 0.0025 | 0.0025 | 0.0027 | 0.0032 | 0.0040 | 0.0050 | 68% |
| Pd–O | 2.070 | 1 | 0.0026 | 0.0027 | 0.0029 | 0.0035 | 0.0045 | 0.0056 | 63% |
| Pd–O | 2.073 | 1 | 0.0026 | 0.0027 | 0.0030 | 0.0035 | 0.0045 | 0.0057 | 65% |
| Th–O | 2.349 | 1 | 0.0030 | 0.0032 | 0.0038 | 0.0048 | 0.0066 | 0.0084 | 46% |
| Th–O | 2.351 | 1 | 0.0030 | 0.0032 | 0.0039 | 0.0049 | 0.0066 | 0.0085 | 46% |
| Th–O | 2.371 | 1 | 0.0030 | 0.0032 | 0.0040 | 0.0051 | 0.0069 | 0.0089 | 43% |
| Th–O | 2.371 | 1 | 0.0030 | 0.0032 | 0.0040 | 0.0050 | 0.0069 | 0.0089 | 43% |
| Th–O | 2.383 | 1 | 0.0034 | 0.0036 | 0.0046 | 0.0060 | 0.0083 | 0.0108 | 36% |
| Th–O | 2.383 | 1 | 0.0034 | 0.0037 | 0.0047 | 0.0061 | 0.0084 | 0.0109 | 36% |
| Th–O | 2.391 | 1 | 0.0031 | 0.0034 | 0.0044 | 0.0057 | 0.0078 | 0.0101 | 38% |
| Th–O | 2.392 | 1 | 0.0031 | 0.0034 | 0.0044 | 0.0056 | 0.0078 | 0.0100 | 38% |
| Th–O | 2.402 | 1 | 0.0034 | 0.0036 | 0.0045 | 0.0058 | 0.0081 | 0.0104 | 42% |
| Th–O | 2.403 | 1 | 0.0034 | 0.0037 | 0.0046 | 0.0059 | 0.0082 | 0.0105 | 41% |
| Th–O | 2.406 | 1 | 0.0037 | 0.0042 | 0.0056 | 0.0075 | 0.0105 | 0.0137 | 34% |
| Th–O | 2.406 | 1 | 0.0037 | 0.0042 | 0.0056 | 0.0075 | 0.0106 | 0.0137 | 34% |
| Th–O | 2.411 | 1 | 0.0034 | 0.0037 | 0.0048 | 0.0062 | 0.0086 | 0.0112 | 33% |
| Th–O | 2.412 | 1 | 0.0034 | 0.0037 | 0.0048 | 0.0062 | 0.0086 | 0.0111 | 33% |
| Th–O | 2.413 | 1 | 0.0034 | 0.0038 | 0.0048 | 0.0063 | 0.0087 | 0.0113 | 34% |
| Th–O | 2.413 | 1 | 0.0034 | 0.0037 | 0.0048 | 0.0062 | 0.0086 | 0.0111 | 34% |
| Th–O | 2.424 | 1 | 0.0033 | 0.0035 | 0.0043 | 0.0055 | 0.0076 | 0.0098 | 43% |
| Th–O | 2.425 | 1 | 0.0033 | 0.0035 | 0.0044 | 0.0056 | 0.0076 | 0.0099 | 43% |
| Th–O | 2.431 | 1 | 0.0033 | 0.0036 | 0.0046 | 0.0060 | 0.0084 | 0.0108 | 34% |
| Th–O | 2.431 | 1 | 0.0033 | 0.0036 | 0.0047 | 0.0061 | 0.0084 | 0.0109 | 35% |
| Th–O | 2.440 | 1 | 0.0035 | 0.0038 | 0.0048 | 0.0063 | 0.0088 | 0.0114 | 43% |
| Th–O | 2.440 | 1 | 0.0035 | 0.0038 | 0.0049 | 0.0063 | 0.0088 | 0.0114 | 43% |
| Th–O | 2.463 | 1 | 0.0038 | 0.0043 | 0.0057 | 0.0076 | 0.0107 | 0.0140 | 27% |
| Th–O | 2.464 | 1 | 0.0038 | 0.0043 | 0.0058 | 0.0077 | 0.0108 | 0.0141 | 27% |
| Th–O | 2.465 | 1 | 0.0036 | 0.0040 | 0.0052 | 0.0068 | 0.0096 | 0.0124 | 35% |
| Th–O | 2.466 | 1 | 0.0036 | 0.0040 | 0.0052 | 0.0069 | 0.0096 | 0.0125 | 35% |
| Th–O | 2.542 | 1 | 0.0040 | 0.0045 | 0.0060 | 0.0081 | 0.0114 | 0.0149 | 30% |
| Th–O | 2.545 | 1 | 0.0040 | 0.0045 | 0.0061 | 0.0081 | 0.0115 | 0.0150 | 29% |
| Th–O | 2.567 | 1 | 0.0048 | 0.0063 | 0.0097 | 0.0135 | 0.0196 | 0.0258 | 2% |
| Th–O | 2.568 | 1 | 0.0048 | 0.0063 | 0.0097 | 0.0135 | 0.0196 | 0.0258 | 1% |
| Th–O | 2.579 | 1 | 0.0044 | 0.0054 | 0.0079 | 0.0109 | 0.0156 | 0.0205 | 15% |
| Th–O | 2.579 | 1 | 0.0044 | 0.0054 | 0.0079 | 0.0108 | 0.0155 | 0.0204 | 16% |

Where a shell is narrow, a measurement sees its thermal σ² and the static variance of its lengths added together. By kind, and split at any gap of over 0.2 Å, these are:

| Pair | Contacts in the primitive cell | Mean length (Å) | Static variance (Å²) | Thermal σ² at 20 K (Å²) | At 300 K | Range of lengths (Å) | Range of σ² at 300 K |
| --- | --- | --- | --- | --- | --- | --- | --- |
| Sc–O | 12 | 2.191 | 0.0066 | 0.0043 | 0.0076 | 2.081 to 2.291 | 0.0051 to 0.0108 |
| Pd–O | 8 | 2.033 | 0.0006 | 0.0024 | 0.0031 | 2.008 to 2.073 | 0.0029 to 0.0035 |
| Th–O | 32 | 2.440 | 0.0044 | 0.0036 | 0.0070 | 2.349 to 2.579 | 0.0048 to 0.0135 |

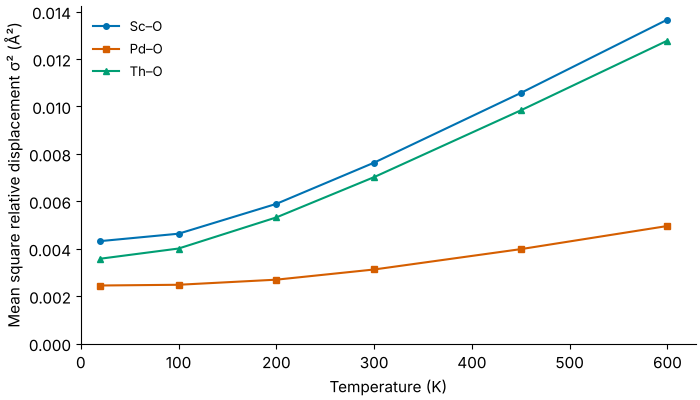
The mean σ² of each kind of near contact in F3. A stiff bond has a small value that rises slowly.

### Pair distribution

Every pair within 13.5 Å adds a Gaussian of variance σ² at its distance. With ρᵢⱼ(r) the pairs of two elements per Å and per atom, each counted from both of its atoms, ρ the atoms per Å³ and w an element's weight, G(r) = Σ wᵢ·wⱼ·ρᵢⱼ(r)/(⟨w⟩²·r) − 4πr·ρ. Here ρ = 1/13.657. For X-rays w is taken as the atomic number, and for neutrons it is the natural element's scattering length in pymatgen's table. At 300 K, in 1/Å²:

| r (Å) | X-rays | neutrons |
| --- | --- | --- |
| 1.20 | −1.10 | −1.10 |
| 1.30 | −1.20 | −1.20 |
| 1.40 | −1.29 | −1.29 |
| 1.50 | −1.38 | −1.38 |
| 1.60 | −1.47 | −1.47 |
| 1.70 | −1.56 | −1.56 |
| 1.80 | −1.66 | −1.66 |
| 1.90 | −1.64 | −1.56 |
| 2.00 | −0.71 | 0.34 |
| 2.10 | −1.03 | 1.04 |
| 2.20 | −1.49 | 0.34 |
| 2.30 | 0.06 | 1.72 |
| 2.40 | 2.41 | 4.09 |
| 2.50 | 0.74 | 1.87 |
| 2.60 | −1.20 | 0.07 |
| 2.70 | −1.92 | −0.12 |
| 2.80 | −2.18 | −0.26 |
| 2.90 | −2.10 | −0.61 |
| 3.00 | −2.10 | −1.17 |
| 3.10 | −0.96 | −1.60 |
| 3.20 | 0.29 | −1.60 |
| 3.30 | 0.36 | −1.43 |
| 3.40 | −1.24 | −1.21 |
| 3.50 | −1.93 | −1.15 |
| 3.60 | −1.10 | −0.48 |
| 3.70 | −0.89 | −0.28 |
| 3.80 | 2.17 | 0.71 |
| 3.90 | 13.99 | 3.47 |
| 4.00 | 10.90 | 2.53 |
| 4.10 | 1.49 | 0.06 |
| 4.20 | −0.06 | −0.29 |
| 4.30 | −1.25 | −0.03 |
| 4.40 | −1.55 | 0.30 |
| 4.50 | −0.60 | 1.61 |
| 4.60 | 0.63 | 3.13 |
| 4.70 | 0.10 | 2.53 |
| 4.80 | −1.00 | 1.42 |
| 4.90 | −2.14 | −0.13 |
| 5.00 | −2.76 | −1.66 |
| 5.10 | −2.76 | −2.33 |
| 5.20 | −3.04 | −2.38 |
| 5.30 | −2.88 | −2.11 |
| 5.40 | −1.74 | −1.92 |
| 5.50 | −0.75 | −2.11 |
| 5.60 | −1.42 | −2.34 |
| 5.70 | −1.18 | −1.62 |
| 5.80 | −0.70 | −0.77 |
| 5.90 | 0.48 | 0.48 |
| 6.00 | 2.05 | 2.32 |
| 6.10 | 0.54 | 2.37 |
| 6.20 | −1.66 | 0.98 |
| 6.30 | −1.29 | −0.21 |
| 6.40 | 1.41 | −0.24 |
| 6.50 | 0.82 | 0.40 |
| 6.60 | 0.34 | 1.05 |
| 6.70 | 6.20 | 2.35 |
| 6.80 | 9.98 | 2.92 |
| 6.90 | 2.27 | 0.89 |
| 7.00 | −2.68 | −0.24 |
| 7.10 | −2.07 | 0.39 |
| 7.20 | −1.65 | 0.36 |
| 7.30 | −1.51 | −0.56 |
| 7.40 | −1.01 | −1.14 |
| 7.50 | −1.80 | −2.00 |
| 7.60 | −2.78 | −2.97 |
| 7.70 | −2.43 | −2.82 |
| 7.80 | 0.89 | −1.21 |
| 7.90 | 1.53 | −0.43 |
| 8.00 | −2.37 | −0.72 |

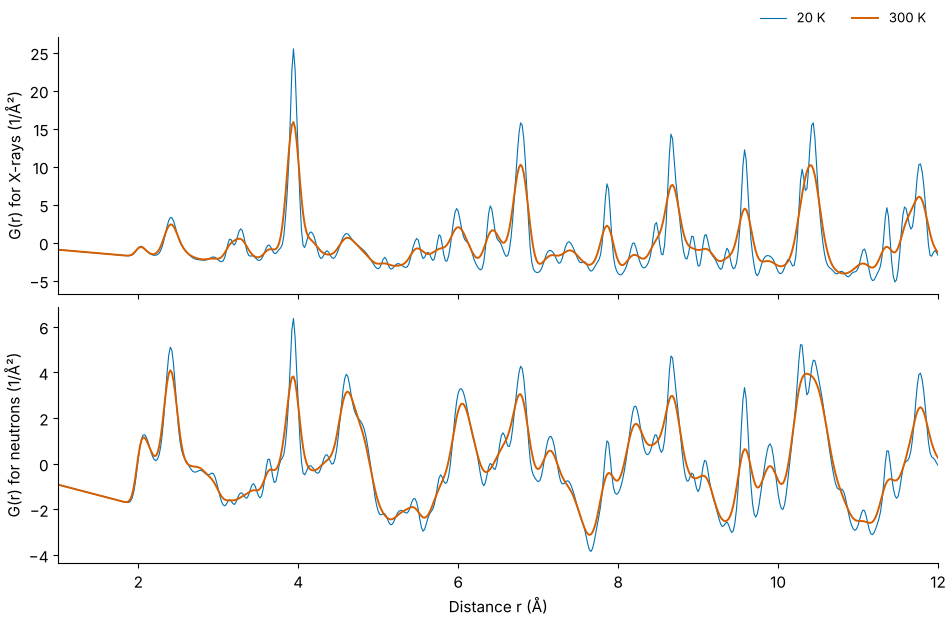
The reduced pair distribution function of F3 at 20 and 300 K, weighted for X-rays and for neutrons. The peaks' widths come from harmonic vibration alone, with no instrument's blur.

### Kinetic energies and isotopes

An atom's kinetic energy K is half of its share of every mode's energy, and its mean force constant is its mass times its mean square angular frequency. K exceeds the classical 3kT/2 by an amount that, when hot, goes as the force constant over the mass, so among one element's sites the stiffest draws the heavy isotopes most. Modes too soft to count elsewhere are given their classical energy here. For a nominal isotope one unit heavier than the element's mean mass m, whether or not it has one, ln β = (K/kT − 3/2)/(m + 1), to first order in the mass. For the first site below at 300 K that is (49.588/25.852 − 1.5)/(16.00 + 1) = 24.60×10⁻³. Between two phases at equilibrium the difference of their 1000 ln β is the vibrational part of the fractionation, per thousand. In the heaviest elements the nucleus's size matters more.

| Element | Atoms | Nearest neighbour (Å) | K at 20 K (meV) | K at 300 K | K at 600 K | Force constant (N/m) | 1000 ln β at 300 K | At 600 K |
| --- | --- | --- | --- | --- | --- | --- | --- | --- |
| O | 1 | 2.032 | 34.786 | 49.588 | 83.271 | 148 | 24.60 | 6.50 |
| O | 1 | 2.031 | 34.808 | 49.602 | 83.278 | 148 | 24.63 | 6.51 |
| O | 1 | 2.008 | 39.578 | 52.418 | 84.842 | 189 | 31.04 | 8.29 |
| O | 1 | 2.406 | 33.868 | 48.843 | 82.846 | 137 | 22.90 | 6.02 |
| O | 1 | 2.406 | 33.898 | 48.860 | 82.855 | 137 | 22.94 | 6.03 |
| O | 1 | 2.019 | 38.069 | 51.675 | 84.454 | 179 | 29.35 | 7.85 |
| O | 1 | 2.140 | 35.035 | 49.437 | 83.167 | 145 | 24.26 | 6.38 |
| O | 1 | 2.073 | 36.910 | 50.511 | 83.757 | 160 | 26.70 | 7.06 |
| O | 1 | 2.020 | 38.102 | 51.689 | 84.462 | 180 | 29.38 | 7.86 |
| O | 1 | 2.122 | 38.809 | 51.600 | 84.358 | 176 | 29.18 | 7.74 |
| O | 1 | 2.070 | 36.948 | 50.538 | 83.773 | 161 | 26.76 | 7.07 |
| O | 1 | 2.121 | 38.787 | 51.586 | 84.350 | 176 | 29.15 | 7.73 |
| O | 1 | 2.141 | 35.017 | 49.428 | 83.162 | 145 | 24.23 | 6.38 |
| Sc | 1 | 2.081 | 23.348 | 43.877 | 80.187 | 190 | 4.29 | 1.11 |
| Sc | 1 | 2.081 | 23.346 | 43.879 | 80.188 | 190 | 4.29 | 1.11 |
| Pd | 1 | 2.008 | 17.487 | 42.427 | 79.465 | 327 | 1.31 | 0.34 |
| Pd | 1 | 2.008 | 17.480 | 42.429 | 79.466 | 328 | 1.31 | 0.34 |
| Th | 1 | 2.383 | 10.865 | 40.024 | 78.189 | 234 | 0.21 | 0.05 |
| Th | 1 | 2.349 | 12.317 | 40.375 | 78.369 | 301 | 0.27 | 0.07 |
| Th | 1 | 2.351 | 12.322 | 40.376 | 78.370 | 301 | 0.27 | 0.07 |
| Th | 1 | 2.383 | 10.850 | 40.020 | 78.187 | 234 | 0.21 | 0.05 |

## Limits

The motion is harmonic, so the peaks are symmetric. These values have no error bar of their own. As relaxed in the potential, F3 has only the symmetry P1 within the tolerance used, so tensors' entries that DFT's C2 forbids, and small differences between its equal sites, shouldn't be trusted. This potential isn't exactly invariant under rotation, so that need not be a real distortion. No separate long-range electric term is added to the phonons, so the splitting of longitudinal from transverse optical modes is missing at Γ and rough near it.
